# Band edges against the vacuum: Sr2HSN, polymorph S4

The nominal charges in Sr2HSN are Sr +2, H +1, S -2 and N -3.

## Set-up

The slabs are cut from polymorph S4, as DFT relaxed it. The slabs are those of the surface energies, with the same indices.

A crystal's levels have no zero of their own, so a slab ties them to the vacuum. A thin slab's own levels are moved by its faces and by confinement, so the crystal's edges are carried into it instead, by the potential at the cores of the atoms in its middle. The ionisation energy runs from the valence top to the vacuum, and the electron affinity from the conduction bottom. Both depend on the face, through its dipole.

## The crystal

In r²SCAN+rVV10 on a 6×4×3 mesh, VASP printed the potential at each atom's core, and the levels at the k-points of the two edges:

```
 average (electrostatic) potential at core
       1 -34.3703       2 -34.3703       3-120.6559       4-120.6559       5-139.2793
       6-139.2793       7 -61.0140       8 -61.0140       9 -60.8858      10 -60.8858

 k-point     1 :       0.0000    0.0000    0.0000
  band No.  band energies     occupation 
     30       3.1006      2.00000
     31       3.1131      2.00000
     32       3.1536      2.00000
     33       6.0347      0.00000
     34       6.4701      0.00000
     35       7.3013      0.00000
```

The highest filled level is 3.154 eV and the lowest empty one 6.035, on the crystal's own zero. The band structure of this state, which has more k-points and is given with its DFT results, found its top 0.000 eV above the mesh's, so at 3.154 eV, and a gap of 2.881.

## The (120) face

The slab has 50 atoms in 5 repeats of the crystal, and as cut is 12.0 Å thick. No thicker one was run in DFT.

This is VASP's electrostatic energy of an electron, averaged over planes, on the slab's own zero. Each pair is a height above the slab's middle in Å and the energy in eV.

```
−13.20 3.630; −12.70 3.630; −12.20 3.630; −11.70 3.630; −11.20 3.631; −10.70 3.631; −10.20 3.631; −9.70 3.631; −9.20 3.628; −8.70 3.617; −8.20 3.579; −7.70 3.445; −7.20 2.964; −6.70 1.154; −6.20 −4.201; −5.70 −11.199; −5.20 −6.560; −4.70 0.458; −4.20 2.164; −3.70 −0.118; −3.20 −7.958; −2.70 −11.872; −2.20 −2.804; −1.70 1.954; −1.20 2.156; −0.70 −1.854; −0.20 −10.817; 0.30 −9.201; 0.80 −0.630; 1.30 2.391; 1.80 1.471; 2.30 −4.547; 2.80 −12.509; 3.30 −5.937; 3.80 0.689; 4.30 2.147; 4.80 −0.407; 5.30 −8.326; 5.80 −10.356; 6.30 −2.749; 6.80 1.696; 7.30 3.111; 7.80 3.486; 8.30 3.591; 8.80 3.621; 9.30 3.629; 9.80 3.631; 10.30 3.631; 10.80 3.631; 11.30 3.631; 11.80 3.630; 12.30 3.630; 12.80 3.630; 13.30 3.630
```

The vacuum level, read 1.5 Å from the cell's edge, is 3.630 eV. It changes by 0.001 eV over the next 0.7 Å inward.

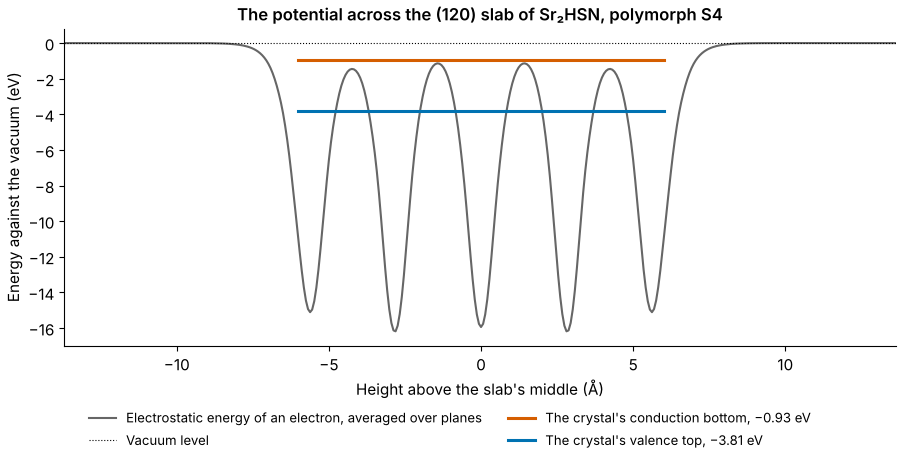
The potential across the (120) slab in r²SCAN+rVV10, with the crystal's band edges placed on it.

VASP printed the potential at each atom's core, and the levels at the k-points of the slab's highest filled one and its lowest empty one:

```
 average (electrostatic) potential at core
       1 -37.4053       2 -37.4441       3 -37.8881       4 -37.8471       5 -37.7110
       6 -37.7111       7 -37.8471       8 -37.8880       9 -37.4441      10 -37.4053
      11-123.8943      12-123.9284      13-124.1145      14-124.0564      15-124.0227
      16-124.0226      17-124.0564      18-124.1146      19-123.9285      20-123.8946
      21-142.4395      22-142.3987      23-142.6720      24-142.7252      25-142.5604
      26-142.5603      27-142.7252      28-142.6720      29-142.3987      30-142.4395
      31 -64.7006      32 -64.8450      33 -64.6505      34 -64.4698      35 -64.1414
      36 -64.2788      37 -64.4095      38 -64.3297      39 -64.3138      40 -64.2894
      41 -64.2894      42 -64.3138      43 -64.3296      44 -64.4095      45 -64.2789
      46 -64.1414      47 -64.4698      48 -64.6505      49 -64.8450      50 -64.7006

 k-point     1 :       0.0000    0.0000    0.0000
  band No.  band energies     occupation 
    158      -0.1024      2.00000
    159      -0.1003      2.00000
    160      -0.0848      2.00000
    161       2.2971      0.00000
    162       2.3877      0.00000
    163       2.8547      0.00000
```

The potential at each atom's core, in eV, is compared with that at the same site of the crystal. The atoms marked as inner give the shift between the two zeros, and the others show how far the face's influence reaches.

| Atom | Height (Å) | In the slab | In the crystal | Shift | Inner |
| --- | --- | --- | --- | --- | --- |
| H 1 | −6.51 | −37.405 | −34.370 | −3.035 |  |
| H 2 | −6.49 | −37.444 | −34.370 | −3.074 |  |
| S 21 | −5.86 | −142.440 | −139.279 | −3.160 |  |
| Sr 31 | −5.66 | −64.701 | −60.886 | −3.815 |  |
| S 22 | −5.65 | −142.399 | −139.279 | −3.119 |  |
| Sr 32 | −5.64 | −64.845 | −61.014 | −3.831 |  |
| Sr 33 | −5.57 | −64.650 | −61.014 | −3.636 |  |
| N 11 | −5.48 | −123.894 | −120.656 | −3.238 |  |
| N 12 | −5.46 | −123.928 | −120.656 | −3.272 |  |
| Sr 34 | −5.38 | −64.470 | −60.886 | −3.584 |  |
| H 3 | −3.14 | −37.888 | −34.370 | −3.518 |  |
| Sr 35 | −3.03 | −64.141 | −60.886 | −3.256 |  |
| Sr 36 | −2.95 | −64.279 | −61.014 | −3.265 |  |
| N 13 | −2.90 | −124.115 | −120.656 | −3.459 |  |
| S 23 | −2.85 | −142.672 | −139.279 | −3.393 |  |
| N 14 | −2.82 | −124.056 | −120.656 | −3.400 |  |
| Sr 37 | −2.81 | −64.409 | −61.014 | −3.395 |  |
| S 24 | −2.72 | −142.725 | −139.279 | −3.446 |  |
| Sr 38 | −2.66 | −64.330 | −60.886 | −3.444 |  |
| H 4 | −2.51 | −37.847 | −34.370 | −3.477 |  |
| H 5 | −0.34 | −37.711 | −34.370 | −3.341 | yes |
| Sr 39 | −0.21 | −64.314 | −60.886 | −3.428 | yes |
| S 25 | −0.12 | −142.560 | −139.279 | −3.281 | yes |
| N 15 | −0.04 | −124.023 | −120.656 | −3.367 | yes |
| Sr 40 | −0.04 | −64.289 | −61.014 | −3.275 | yes |
| Sr 41 | 0.04 | −64.289 | −61.014 | −3.275 | yes |
| N 16 | 0.04 | −124.023 | −120.656 | −3.367 | yes |
| S 26 | 0.12 | −142.560 | −139.279 | −3.281 | yes |
| Sr 42 | 0.21 | −64.314 | −60.886 | −3.428 | yes |
| H 6 | 0.34 | −37.711 | −34.370 | −3.341 | yes |
| H 7 | 2.51 | −37.847 | −34.370 | −3.477 |  |
| Sr 43 | 2.66 | −64.330 | −60.886 | −3.444 |  |
| S 27 | 2.72 | −142.725 | −139.279 | −3.446 |  |
| Sr 44 | 2.81 | −64.409 | −61.014 | −3.395 |  |
| N 17 | 2.82 | −124.056 | −120.656 | −3.400 |  |
| S 28 | 2.85 | −142.672 | −139.279 | −3.393 |  |
| N 18 | 2.90 | −124.115 | −120.656 | −3.459 |  |
| Sr 45 | 2.95 | −64.279 | −61.014 | −3.265 |  |
| Sr 46 | 3.03 | −64.141 | −60.886 | −3.256 |  |
| H 8 | 3.14 | −37.888 | −34.370 | −3.518 |  |
| Sr 47 | 5.38 | −64.470 | −60.886 | −3.584 |  |
| N 19 | 5.46 | −123.928 | −120.656 | −3.273 |  |
| N 20 | 5.48 | −123.895 | −120.656 | −3.239 |  |
| Sr 48 | 5.57 | −64.650 | −61.014 | −3.636 |  |
| Sr 49 | 5.64 | −64.845 | −61.014 | −3.831 |  |
| S 29 | 5.65 | −142.399 | −139.279 | −3.119 |  |
| Sr 50 | 5.66 | −64.701 | −60.886 | −3.815 |  |
| S 30 | 5.86 | −142.440 | −139.279 | −3.160 |  |
| H 9 | 6.49 | −37.444 | −34.370 | −3.074 |  |
| H 10 | 6.51 | −37.405 | −34.370 | −3.035 |  |

The 10 inner atoms' mean shift is −3.338 eV, with a scatter of 0.057.

So the crystal's valence top lies at 3.154 + (−3.338) = −0.184 eV on the slab's zero. The ionisation energy is 3.630 − (−0.184) = 3.814 eV. The electron affinity is that less the gap, 3.814 − 2.881 = 0.933 eV.

At each point of the relaxation the driver returned the mean vacuum level and the held cores' mean potential, in eV.

| Point | Vacuum | Cores | Difference |
| --- | --- | --- | --- |
| 1 | 3.603 | −86.525 | 90.128 |
| 2 | 3.630 | −86.579 | 90.209 |

For both energies the error in eV is 0.057 for the inner cores' scatter, 0.081 for the last step of the relaxation and 0.008 for the mesh, which combine as √(0.057² + 0.081² + 0.008²) = 0.099, with the mesh's taken from (001). The slab's highest filled level lies 0.10 eV above the crystal's valence top. Within the atoms' spheres it is 72% N p, 15% S p and 5% Sr d, with 89% on the 40% of the atoms that lie within 2.5 Å of the outermost. The slab's lowest empty level lies 0.40 eV below the crystal's conduction bottom. Within the atoms' spheres it is 39% Sr s, 19% N p and 12% N s, with 76% on the 40% of the atoms that lie within 2.5 Å of the outermost.

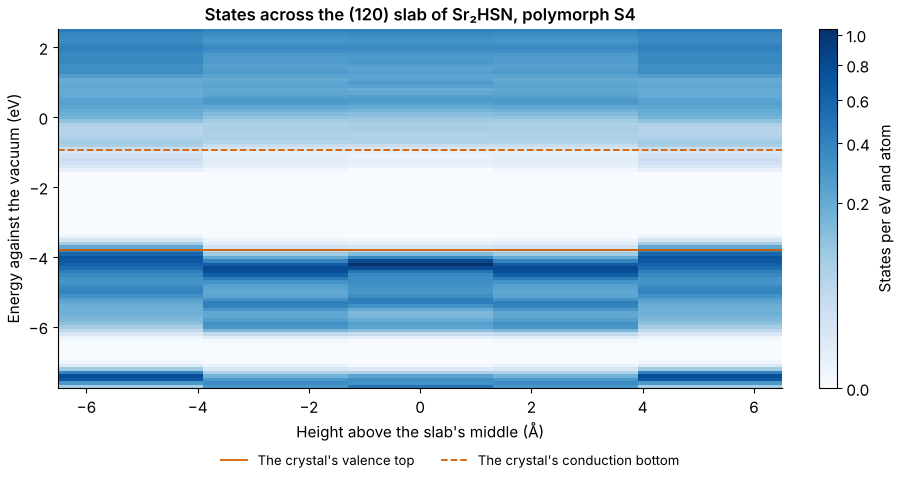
The density of states in slices across the (120) slab in r²SCAN+rVV10, counting only what lies within the atoms' spheres, with each atom shared between its two nearest slices. It comes from a 3×2×1 mesh with each level broadened by a Gaussian of 0.1 eV, so edges are blurred and a wide band can show false dips. The colour scale is stretched at its low end, so that faint states show.

These are the states per eV and atom near the edges, by slices of height in Å, for the upper half of the slab. Energies are in eV from the crystal's valence top.

| Energy | −1.3 to 1.3 | 1.3 to 3.9 | 3.9 to 6.5 |
| --- | --- | --- | --- |
| −2.30 | 0.124 | 0.152 | 0.040 |
| −2.10 | 0.245 | 0.326 | 0.117 |
| −1.90 | 0.153 | 0.210 | 0.162 |
| −1.70 | 0.200 | 0.294 | 0.175 |
| −1.50 | 0.426 | 0.424 | 0.214 |
| −1.30 | 0.341 | 0.224 | 0.320 |
| −1.10 | 0.304 | 0.226 | 0.387 |
| −0.90 | 0.342 | 0.316 | 0.306 |
| −0.70 | 0.360 | 0.629 | 0.367 |
| −0.50 | 0.810 | 0.805 | 0.541 |
| −0.30 | 0.802 | 0.403 | 0.688 |
| −0.10 | 0.139 | 0.087 | 0.578 |
| 0.10 | 0.012 | 0.016 | 0.212 |
| 0.30 | 0.000 | 0.001 | 0.013 |
| 0.50 | 0.000 | 0.000 | 0.000 |
| 0.70 | 0.000 | 0.000 | 0.000 |
| 0.90 | 0.000 | 0.000 | 0.000 |
| 1.50 | 0.000 | 0.000 | 0.000 |
| 1.70 | 0.000 | 0.000 | 0.000 |
| 1.90 | 0.000 | 0.000 | 0.000 |
| 2.10 | 0.000 | 0.000 | 0.000 |
| 2.30 | 0.000 | 0.000 | 0.002 |
| 2.50 | 0.002 | 0.004 | 0.020 |
| 2.70 | 0.001 | 0.003 | 0.018 |
| 2.90 | 0.009 | 0.010 | 0.027 |
| 3.10 | 0.056 | 0.057 | 0.086 |
| 3.30 | 0.055 | 0.064 | 0.052 |
| 3.50 | 0.073 | 0.070 | 0.052 |
| 3.70 | 0.088 | 0.082 | 0.115 |
| 3.90 | 0.124 | 0.138 | 0.185 |
| 4.10 | 0.205 | 0.222 | 0.224 |
| 4.30 | 0.278 | 0.280 | 0.235 |
| 4.50 | 0.217 | 0.223 | 0.194 |
| 4.70 | 0.236 | 0.231 | 0.213 |
| 4.90 | 0.238 | 0.196 | 0.196 |
| 5.10 | 0.254 | 0.277 | 0.343 |
| 5.30 | 0.259 | 0.245 | 0.332 |

## The (001) face

The slab has 40 atoms in 4 repeats of the crystal, and as cut is 22.0 Å thick. No thicker one was run in DFT.

This is VASP's electrostatic energy of an electron, averaged over planes, on the slab's own zero. Each pair is a height above the slab's middle in Å and the energy in eV.

```
−18.22 4.236; −17.72 4.236; −17.22 4.236; −16.72 4.236; −16.22 4.234; −15.72 4.230; −15.22 4.220; −14.72 4.199; −14.22 4.156; −13.72 4.073; −13.22 3.921; −12.72 3.656; −12.22 3.199; −11.72 2.359; −11.22 0.401; −10.72 −4.012; −10.22 −12.507; −9.72 −10.179; −9.22 −0.829; −8.72 1.294; −8.22 −0.711; −7.72 −5.686; −7.22 −12.896; −6.72 −7.246; −6.22 −0.307; −5.72 1.001; −5.22 −1.279; −4.72 −5.183; −4.22 −11.729; −3.72 −7.335; −3.22 0.451; −2.72 1.833; −2.22 −0.437; −1.72 −4.356; −1.22 −10.881; −0.72 −6.710; −0.22 1.160; 0.28 2.597; 0.78 0.359; 1.28 −3.548; 1.78 −10.079; 2.28 −6.113; 2.78 1.856; 3.28 3.345; 3.78 1.156; 4.28 −2.731; 4.78 −9.284; 5.28 −5.496; 5.78 2.605; 6.28 4.251; 6.78 2.178; 7.28 −2.622; 7.78 −10.182; 8.28 −4.654; 8.78 2.909; 9.28 4.143; 9.78 1.388; 10.28 −5.215; 10.78 −9.029; 11.28 −2.891; 11.78 3.512; 12.28 5.353; 12.78 5.827; 13.28 5.958; 13.78 5.996; 14.28 6.006; 14.78 6.009; 15.28 6.010; 15.78 6.010; 16.28 6.010; 16.78 6.010; 17.28 6.010; 17.78 6.010; 18.28 6.010
```

The vacuum level, read 1.5 Å from the cell's edge, is 4.236 eV below the slab and 6.010 above it. It changes by 0.001 eV over the next 0.7 Å inward.

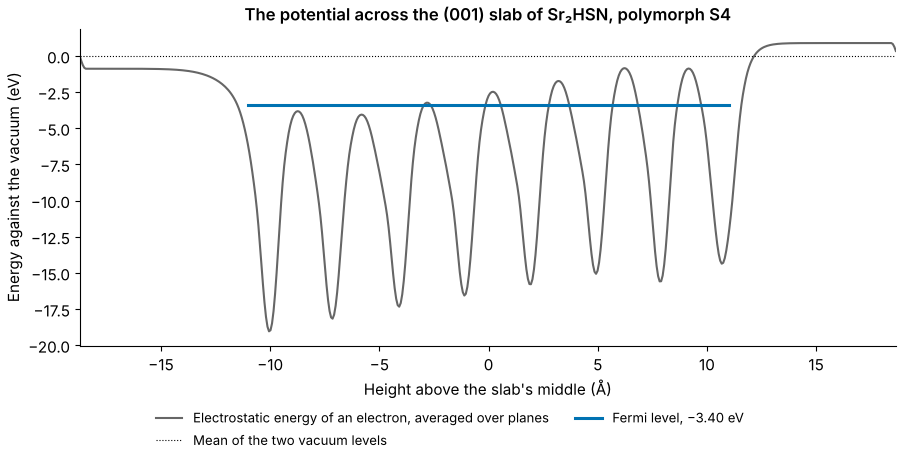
The potential across the (001) slab in r²SCAN+rVV10, with its Fermi level. The step at the cell's edge is the dipole correction.

At each point of the relaxation the driver returned the mean vacuum level and the held cores' mean potential, in eV.

| Point | Vacuum | Cores | Difference |
| --- | --- | --- | --- |
| 1 | 5.079 | −85.988 | 91.067 |
| 2 | 5.123 | −86.021 | 91.144 |

```
 E-fermi :   1.7250     XC(G=0):  -6.6546     alpha+bet : -8.7888
```

The slab's Fermi level is 1.725 eV, so its work function is 2.51 and 4.29 eV below and above. The crystal has a gap and this slab has none, so the face's own states hold the Fermi level, and it gives no band edges.

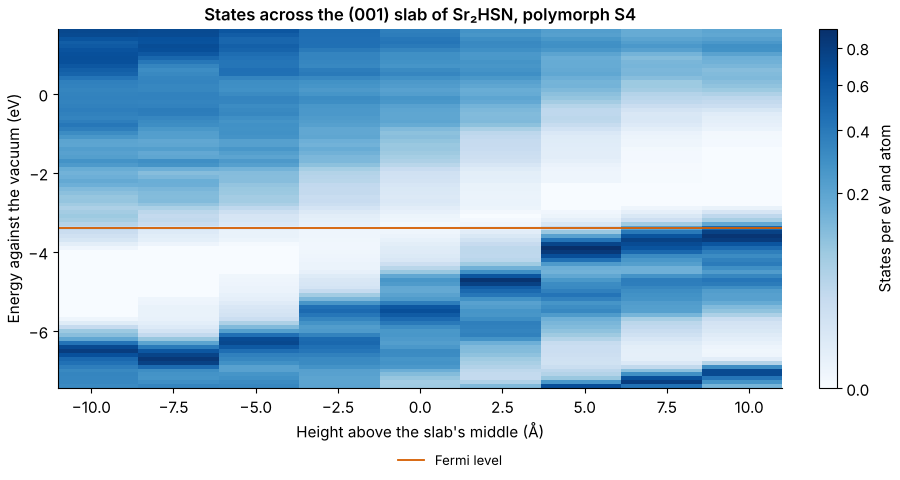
The density of states in slices across the (001) slab in r²SCAN+rVV10, counting only what lies within the atoms' spheres, with each atom shared between its two nearest slices. It comes from a 5×3×1 mesh with each level broadened by a Gaussian of 0.1 eV, so edges are blurred and a wide band can show false dips. The colour scale is stretched at its low end, so that faint states show.

## The hybrid's correction

A semilocal functional usually puts a crystal's filled levels too high and its gap too narrow. The effect of the hybrid HSE06 is found on a thin slab of 10 atoms cut on (001) and relaxed in PET-MAD, and on the crystal. Each is run in both functionals at one geometry, cutoff (500 eV) and mesh, so that those errors cancel. The slab gives the move of the valence top against the vacuum, and the crystal the change of the gap.

The thin slab in r²SCAN+rVV10, with its cycles, its levels at the two edges and its planar average:

```
       N       E                     dE             d eps       ncg     rms          rms(c)
DAV:   1    -0.131461530734E+03   -0.13146E+03   -0.19788E+00   600   0.933E+00    0.195E+01
DAV:   2    -0.131464935350E+03   -0.34046E-02   -0.85437E-02   764   0.169E+00    0.157E+01
DAV:   3    -0.131471528236E+03   -0.65929E-02   -0.24303E-01   720   0.256E+00    0.424E+00
DAV:   4    -0.131457450833E+03    0.14077E-01   -0.46744E-02   708   0.121E+00    0.107E+00
DAV:   5    -0.131456050922E+03    0.13999E-02   -0.17367E-02   712   0.531E-01    0.489E-01
DAV:   6    -0.131456155672E+03   -0.10475E-03   -0.11538E-03   696   0.180E-01    0.485E-01
DAV:   7    -0.131455921240E+03    0.23443E-03   -0.14233E-03   760   0.188E-01    0.910E-02
DAV:   8    -0.131455936252E+03   -0.15012E-04   -0.11918E-04   632   0.476E-02    0.114E-01
DAV:   9    -0.131455987113E+03   -0.50861E-04   -0.88015E-05   648   0.510E-02    0.175E-02
DAV:  10    -0.131456008025E+03   -0.20912E-04   -0.13874E-05   536   0.198E-02    0.140E-02
DAV:  11    -0.131456070570E+03   -0.62545E-04   -0.18265E-05   500   0.248E-02    0.499E-03
DAV:  12    -0.131456150435E+03   -0.79865E-04   -0.38782E-05   516   0.280E-02    0.794E-03
DAV:  13    -0.131456219355E+03   -0.68920E-04   -0.20486E-05   568   0.206E-02    0.552E-03
DAV:  14    -0.131456247460E+03   -0.28105E-04   -0.81872E-06   560   0.165E-02    0.532E-03
DAV:  15    -0.131456257154E+03   -0.96937E-05   -0.10411E-06   412   0.866E-03    0.359E-03
DAV:  16    -0.131456319062E+03   -0.61909E-04   -0.13492E-05   528   0.150E-02    0.319E-03
DAV:  17    -0.131456336403E+03   -0.17340E-04   -0.35613E-06   544   0.943E-03    0.374E-03
DAV:  18    -0.131456354041E+03   -0.17638E-04   -0.30352E-06   496   0.881E-03    0.204E-03
DAV:  19    -0.131456362826E+03   -0.87850E-05   -0.19712E-06   456   0.768E-03    0.159E-03
DAV:  20    -0.131456364876E+03   -0.20502E-05   -0.93533E-07   468   0.666E-03
   1 F= -.13145636E+03 E0= -.13145636E+03  d E =-.148337E-31

 k-point     1 :       0.0000    0.0000    0.0000
  band No.  band energies     occupation 
     30      -1.7306      2.00000
     31      -1.5993      2.00000
     32      -1.5094      2.00000
     33       0.7198      0.00000
     34       1.2717      0.00000
     35       1.6216      0.00000

−9.20 1.928; −8.70 1.928; −8.20 1.928; −7.70 1.928; −7.20 1.928; −6.70 1.928; −6.20 1.928; −5.70 1.927; −5.20 1.922; −4.70 1.907; −4.20 1.853; −3.70 1.660; −3.20 0.934; −2.70 −1.556; −2.20 −8.618; −1.70 −14.287; −1.20 −5.524; −0.70 −0.189; −0.20 0.142; 0.30 −3.961; 0.80 −11.405; 1.30 −11.302; 1.80 −3.447; 2.30 0.927; 2.80 2.057; 3.30 2.360; 3.80 2.445; 4.30 2.470; 4.80 2.477; 5.30 2.479; 5.80 2.479; 6.30 2.479; 6.80 2.479; 7.30 2.479; 7.80 2.479; 8.30 2.479; 8.80 2.478; 9.30 2.478
```

The crystal in r²SCAN+rVV10:

```
       N       E                     dE             d eps       ncg     rms          rms(c)
DAV:   1    -0.133686271827E+03   -0.13369E+03   -0.18658E+00  1128   0.973E+00    0.188E+01
DAV:   2    -0.133686767982E+03   -0.49616E-03   -0.57669E-02  1448   0.155E+00    0.109E+01
DAV:   3    -0.133686644958E+03    0.12302E-03   -0.31321E-02  1356   0.977E-01    0.127E+00
DAV:   4    -0.133685682670E+03    0.96229E-03   -0.99018E-03  1440   0.651E-01    0.136E+00
DAV:   5    -0.133685644515E+03    0.38155E-04   -0.39064E-04  1552   0.126E-01    0.320E-01
DAV:   6    -0.133685633742E+03    0.10772E-04   -0.20909E-04  1424   0.605E-02    0.805E-02
DAV:   7    -0.133685633366E+03    0.37606E-06   -0.12677E-05  1280   0.257E-02
   1 F= -.13368563E+03 E0= -.13368563E+03  d E =-.249146E-25

 k-point     1 :       0.0000    0.0000    0.0000
  band No.  band energies     occupation 
     30       3.1038      2.00000
     31       3.1165      2.00000
     32       3.1571      2.00000
     33       6.0356      0.00000
     34       6.4708      0.00000
     35       7.3021      0.00000
```

The thin slab in HSE06, with its cycles, its levels at the two edges and its planar average:

```
       N       E                     dE             d eps       ncg     rms          rms(c)
DAV:   1    -0.781349628633E+02   -0.78135E+02   -0.14099E+00   696   0.744E+00    0.446E+00
DAV:   2    -0.781543865428E+02   -0.19424E-01   -0.87664E-02   688   0.125E+00    0.279E+00
DAV:   3    -0.781420529756E+02    0.12334E-01   -0.28924E-02   664   0.921E-01    0.112E+00
DAV:   4    -0.781426787547E+02   -0.62578E-03   -0.21391E-03   680   0.283E-01    0.839E-01
DAV:   5    -0.781484944972E+02   -0.58157E-02   -0.44851E-02   728   0.107E+00    0.196E+00
DAV:   6    -0.781409310683E+02    0.75634E-02   -0.93616E-03   692   0.540E-01    0.437E-01
DAV:   7    -0.781409650157E+02   -0.33947E-04   -0.41252E-03   768   0.232E-01    0.288E-01
DAV:   8    -0.781410342444E+02   -0.69229E-04   -0.39441E-03   800   0.244E-01    0.132E-01
DAV:   9    -0.781411933868E+02   -0.15914E-03   -0.30796E-04   660   0.580E-02    0.135E-01
DAV:  10    -0.781411079453E+02    0.85441E-04   -0.32094E-04   712   0.878E-02    0.114E-01
DAV:  11    -0.781411344735E+02   -0.26528E-04   -0.73352E-05   656   0.312E-02    0.801E-02
DAV:  12    -0.781411459674E+02   -0.11494E-04   -0.16080E-05   568   0.199E-02    0.551E-02
DAV:  13    -0.781411613125E+02   -0.15345E-04   -0.26876E-06   504   0.910E-03    0.330E-02
DAV:  14    -0.781411916366E+02   -0.30324E-04   -0.22241E-05   632   0.217E-02    0.882E-03
DAV:  15    -0.781412073945E+02   -0.15758E-04   -0.21908E-05   616   0.244E-02    0.787E-03
DAV:  16    -0.781412187921E+02   -0.11398E-04   -0.34856E-06   576   0.120E-02    0.190E-02
DAV:  17    -0.781412298723E+02   -0.11080E-04   -0.93716E-06   616   0.119E-02    0.104E-02
DAV:  18    -0.781412390711E+02   -0.91988E-05   -0.18125E-06   536   0.809E-03    0.308E-03
DAV:  19    -0.781412443209E+02   -0.52498E-05   -0.35937E-07   440   0.275E-03    0.544E-03
DAV:  20    -0.781412485494E+02   -0.42285E-05   -0.10550E-07   448   0.209E-03    0.465E-03
DAV:  21    -0.781412571407E+02   -0.85913E-05   -0.57178E-07   424   0.389E-03    0.382E-03
DAV:  22    -0.781412604590E+02   -0.33184E-05   -0.12492E-06   496   0.360E-03    0.287E-03
DAV:  23    -0.781412632795E+02   -0.28204E-05   -0.21525E-07   428   0.301E-03    0.216E-03
DAV:  24    -0.781412663536E+02   -0.30741E-05   -0.14685E-07   424   0.188E-03    0.139E-03
DAV:  25    -0.781412678140E+02   -0.14604E-05   -0.83586E-08   432   0.213E-03    0.227E-03
DAV:  26    -0.781412684261E+02   -0.61211E-06   -0.40805E-08   404   0.211E-03
   1 F= -.78141268E+02 E0= -.78141268E+02  d E =-.331697E-35

 k-point     1 :       0.0000    0.0000    0.0000
  band No.  band energies     occupation 
     30      -2.2111      2.00000
     31      -2.0832      2.00000
     32      -1.9587      2.00000
     33       0.7356      0.00000
     34       1.4635      0.00000
     35       1.6316      0.00000

−9.20 1.891; −8.70 1.891; −8.20 1.891; −7.70 1.891; −7.20 1.891; −6.70 1.891; −6.20 1.891; −5.70 1.889; −5.20 1.885; −4.70 1.871; −4.20 1.821; −3.70 1.638; −3.20 0.935; −2.70 −1.515; −2.20 −8.551; −1.70 −14.228; −1.20 −5.459; −0.70 −0.114; −0.20 0.221; 0.30 −3.890; 0.80 −11.334; 1.30 −11.226; 1.80 −3.387; 2.30 0.953; 2.80 2.057; 3.30 2.347; 3.80 2.427; 4.30 2.450; 4.80 2.457; 5.30 2.459; 5.80 2.459; 6.30 2.459; 6.80 2.459; 7.30 2.459; 7.80 2.459; 8.30 2.459; 8.80 2.459; 9.30 2.459
```

The crystal in HSE06:

```
       N       E                     dE             d eps       ncg     rms          rms(c)
DAV:   1    -0.797233582680E+02   -0.79723E+02   -0.11800E+00  1360   0.678E+00    0.415E+00
DAV:   2    -0.797400307725E+02   -0.16673E-01   -0.72165E-02  1528   0.118E+00    0.294E+00
DAV:   3    -0.797304565472E+02    0.95742E-02   -0.35941E-02  1376   0.962E-01    0.135E+00
DAV:   4    -0.797303898745E+02    0.66673E-04   -0.39283E-03  1456   0.334E-01    0.939E-01
DAV:   5    -0.797312974351E+02   -0.90756E-03   -0.10246E-03  1728   0.198E-01    0.155E+00
DAV:   6    -0.797337295200E+02   -0.24321E-02   -0.40928E-02  1656   0.105E+00    0.877E-01
DAV:   7    -0.797289051723E+02    0.48243E-02   -0.18456E-02  1696   0.786E-01    0.114E+00
DAV:   8    -0.797308708416E+02   -0.19657E-02   -0.62316E-03  1632   0.273E-01    0.124E+00
DAV:   9    -0.797292776184E+02    0.15932E-02   -0.37118E-03  1656   0.344E-01    0.309E-01
DAV:  10    -0.797295266467E+02   -0.24903E-03   -0.53409E-04  1488   0.810E-02    0.303E-01
DAV:  11    -0.797295369777E+02   -0.10331E-04   -0.10631E-05  1408   0.212E-02    0.254E-01
DAV:  12    -0.797295397554E+02   -0.27777E-05   -0.68589E-06  1584   0.137E-02    0.145E-01
DAV:  13    -0.797295396616E+02    0.93769E-07   -0.61103E-07   872   0.541E-03
   1 F= -.79729540E+02 E0= -.79729540E+02  d E =-.968482E-23

 k-point     1 :       0.0000    0.0000    0.0000
  band No.  band energies     occupation 
     30       2.5894      2.00000
     31       2.6224      2.00000
     32       2.6782      2.00000
     33       6.2393      0.00000
     34       6.5858      0.00000
     35       7.5626      0.00000
```

| eV | r²SCAN+rVV10 | HSE06 |
| --- | --- | --- |
| Slab (4×2×1): vacuum level | 2.204 | 2.175 |
| Slab: highest filled level | −1.509 | −1.959 |
| Slab: their difference | 3.713 | 4.134 |
| Crystal (4×3×2): highest filled level | 3.157 | 2.678 |
| Crystal: lowest empty level | 6.036 | 6.239 |
| Crystal: gap on that mesh | 2.879 | 3.561 |

HSE06 changes the ionisation energy by 4.134 − 3.713 = +0.421 eV, and the gap by +0.682 eV, to 3.56. The electron affinity therefore changes by −0.261 eV. These changes are applied to every face, which assumes that the thin slab's levels respond as the crystal's do. As a test, the thin slab's own gap goes from 2.229 to 2.695 eV, a change that differs from the crystal's by 0.216 eV. That is taken as the error of the shift, though it tests the gap and not the valence top alone.

## The alignment

| Face | Ionisation energy, r²SCAN+rVV10 (eV) | Electron affinity (eV) | Ionisation energy, shifted by HSE06 (eV) | Electron affinity (eV) |
| --- | --- | --- | --- | --- |
| (120) | 3.81 | 0.93 | 4.24 | 0.67 |

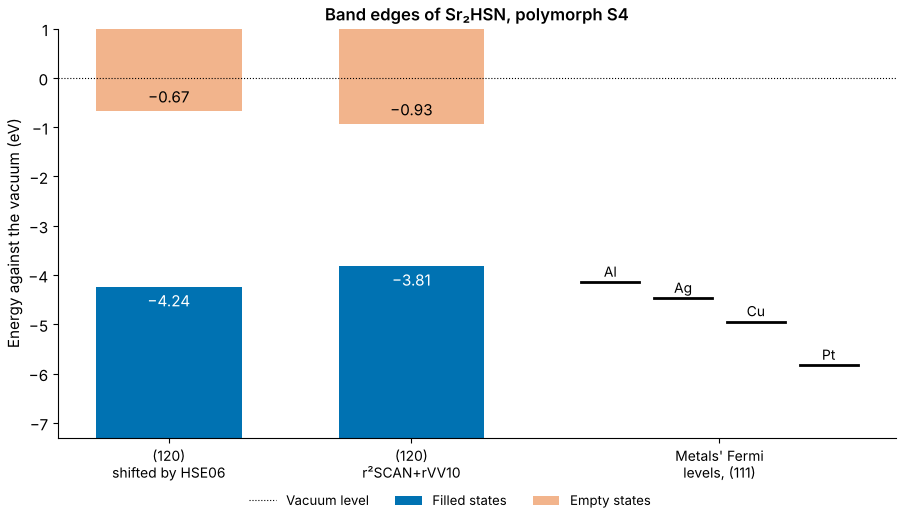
The band edges against the vacuum, face by face, beside the Fermi levels of metals as calculated in r²SCAN+rVV10.

In r²SCAN+rVV10 the (120) slab has an empty level 0.40 eV below the conduction bottom, with 76% of it on the outer 40% of the atoms.

By the Schottky–Mott rule a metal of work function Φ has a barrier of Φ less the affinity for electrons, and of the ionisation energy less Φ for holes. A negative barrier means that carriers spill in. Real interfaces have states of their own, which draw the barriers toward a common value. The metals' work functions come from (111) slabs, calculated in r²SCAN+rVV10 by the same method. For each, the Fermi level and the planar average were:

```
Al, 9 layers, 20×20×1 mesh

 E-fermi :   4.0038     XC(G=0):  -7.6679     alpha+bet : -9.9940

−14.64 8.146; −13.14 8.146; −11.64 8.032; −10.14 3.371; −8.64 −3.695; −7.14 −11.490; −5.64 3.044; −4.14 −6.661; −2.64 −9.401; −1.14 3.188; 0.36 −9.142; 1.86 −6.858; 3.36 3.047; 4.86 −11.383; 6.36 −4.547; 7.86 2.814; 9.36 −13.411; 10.86 7.278; 12.36 8.130; 13.86 8.147; 15.36 8.145
```

So Al has 8.146 − (4.004) = 4.14 eV.

```
Ag, 9 layers, 20×20×1 mesh

 E-fermi :   3.0705     XC(G=0):  -8.9833     alpha+bet : -6.3007

−15.12 7.538; −13.62 7.537; −12.12 7.489; −10.62 5.384; −9.12 −10.134; −7.62 −4.396; −6.12 2.654; −4.62 −13.264; −3.12 0.235; −1.62 −0.237; −0.12 −13.071; 1.38 2.918; 2.88 −5.026; 4.38 −9.917; 5.88 3.656; 7.38 −9.875; 8.88 −4.741; 10.38 3.585; 11.88 7.450; 13.38 7.536; 14.88 7.538
```

So Ag has 7.538 − (3.070) = 4.47 eV.

```
Cu, 10 layers, 22×22×1 mesh

 E-fermi :   1.7365     XC(G=0):  -9.4817     alpha+bet : -7.3724

−14.81 6.679; −13.31 6.674; −11.81 6.627; −10.31 4.255; −8.81 −5.879; −7.31 −8.695; −5.81 −1.137; −4.31 0.255; −2.81 −7.567; −1.31 −7.301; 0.19 0.661; 1.69 −1.623; 3.19 −9.003; 4.69 −5.147; 6.19 1.355; 7.69 −3.765; 9.19 −9.046; 10.69 5.743; 12.19 6.656; 13.69 6.675; 15.19 6.680
```

So Cu has 6.679 − (1.736) = 4.94 eV.

```
Pt, 9 layers, 20×20×1 mesh

 E-fermi :   4.3449     XC(G=0): -10.1580     alpha+bet : -9.2344

−14.69 10.172; −13.19 10.170; −11.69 10.127; −10.19 6.765; −8.69 −10.223; −7.19 −10.721; −5.69 3.965; −4.19 −12.144; −2.69 −10.215; −1.19 3.995; 0.31 −12.902; 1.81 −9.117; 3.31 3.831; 4.81 −13.684; 6.31 −8.427; 7.81 4.113; 9.31 −14.334; 10.81 9.616; 12.31 10.164; 13.81 10.171; 15.31 10.172
```

So Pt has 10.172 − (4.345) = 5.83 eV.

The barriers are those on (120) in the HSE06-shifted levels, whose ionisation energy is 4.24 eV and affinity 0.67 eV.

| Metal | Φ on (111) (eV) | Barrier for electrons (eV) | Barrier for holes (eV) |
| --- | --- | --- | --- |
| Al | 4.14 | 3.47 | 0.09 |
| Ag | 4.47 | 3.80 | −0.23 |
| Cu | 4.94 | 4.27 | −0.71 |
| Pt | 5.83 | 5.16 | −1.59 |

## Wall times

VASP, r²SCAN+rVV10: the crystal of 10 atoms on a 6×4×3 mesh took 103 s on a machine with 16 CPU cores. VASP, HSE06 and r²SCAN+rVV10 together: the crystal of 10 atoms on a 4×3×2 mesh took 3 minutes on a machine with 16 CPU cores. VASP, HSE06 and r²SCAN+rVV10 together: the thin slab of 10 atoms on a 4×2×1 mesh took 19 minutes on a machine with 16 CPU cores.

## Result

On (120), the lowest of the faces that give band edges in DFT, the ionisation energy is 4.24 ± 0.24 eV and the electron affinity 0.67 ± 0.24 eV in the HSE06-shifted levels, with a gap of 3.56 eV. The error in eV is 0.057 for the inner cores' scatter, 0.081 for the last step of the relaxation, 0.008 for the mesh and 0.216 for the hybrid's shift, which combine as √(0.057² + 0.081² + 0.008² + 0.216²) = 0.238, and leaves out the functional's own. In r²SCAN+rVV10 they are 3.81 and 0.93 eV, which shows how much the functional matters.

By the Schottky–Mott rule, which ignores the interface's own states, the barrier for electrons from Al is 3.47 eV, and that for holes from Pt is none. Water's redox levels weren't simulated, so nothing is claimed about splitting it.

## Limits

The faces are clean and in vacuum. Water, adsorbates or another termination add dipoles, which would move these levels. Spin–orbit coupling is left out, and would move an edge that lies on a heavy element. (001) gives no band edges, since its slab has no gap, so the face's own states set the potential inside it.
